# Thermal conductivity of the lattice: TiSi3PbSe9, polymorph F2

The DFT runs are in VASP (r²SCAN+rVV10).

The nominal charges in TiSi3PbSe9 are Ti +4, Si +4, Pb +2 and Se -2.

The phonons here are calculated in the learned interatomic potential that was used for the structure search.

Phonons carry heat in two ways. Each mode travels as a particle until it is scattered, which gives κ = Σ c·v·v·τ/V from its heat capacity c, group velocity v and lifetime τ. Where branches lie closer together than their widths, heat also passes between them like a wave. That second part, the coherence, comes from the terms of the Green–Kubo formula that join two different branches at one wave vector, each weighted by a Lorentzian of their difference in frequency with the sum of their widths. It is negligible in simple crystals, but its share grows with temperature, and it can dominate in large or soft cells. Both need the modes' widths, and so the cubic part of the energy.

Polymorph F2's values are those of ordering F2-1 (P-1, 56 atoms) alone. It stands for 100% of the weight at 300 K, which is its own and that of any other orderings that weren't calculated and are assigned to it. It is periodic, so disorder among the sites isn't included.

## Polymorph F2

The structure (56 atoms in the primitive cell) is at rest in the potential, and its harmonic constants come from a supercell of 1568 atoms.

### How anharmonic it is

Six supercells were drawn at each temperature from the harmonic phonons' own distribution of displacements, with zero-point motion and without modes under 0.3 THz. The measure is the rms of the force that the harmonic constants miss, over the rms of the whole force. The test's supercell is smaller than the phonons', and has harmonic constants of its own. Perturbation theory is taken here to be rough where that passes 0.4.

| T (K) | All atoms | Si | Ti | Se | Pb |
| --- | --- | --- | --- | --- | --- |
| 100 | 0.149 | 0.137 | 0.166 | 0.155 | 0.217 |
| 300 | 0.213 | 0.186 | 0.274 | 0.211 | 0.353 |
| 600 | 0.316 | 0.265 | 0.364 | 0.309 | 0.545 |

### Third-order force constants

Each atom of the primitive cell was moved by ±0.03 Å along each axis, together with each atom within 6.69 Å of it, in a supercell of 168 atoms. That took 98,352 supercells. From the force F on a third atom, Φ = −[F(+,+) − F(+,−) − F(−,+) + F(−,−)]/(4h²), where h is the step. The constants were kept for the 64,404 ordered sets of three atoms, the first in the primitive cell, that all lie within that range of one another. They should not depend on the order of the three, and averaging over the orders changed them by 1.26%. They should also sum to zero over any one atom, since moving the whole crystal costs nothing. The cut-off breaks that rule slightly, and restoring it changed them by 0.92%.

### Widths

A mode decays into two others, or merges with one, at a rate given by the golden rule, and its width is that rate over 2π. The sum runs over a mesh of 72 wave vectors, of which 37 are distinct, with tetrahedra for the conservation of energy. Natural isotopes add a width that doesn't depend on temperature. Widths here are full widths in THz, and a lifetime is τ = 1/(2π × width). These are the optical modes at Γ. The rule fails for a mode that is wider than its frequency, and overstates the isotopes' width in a flat branch. No separate long-range electric term is added to the phonons, so the splitting of longitudinal from transverse optical modes is missing at Γ and rough near it.

| Mode | THz | Width at 100 K | 300 K | 600 K | From isotopes | Lifetime at 300 K (ps) |
| --- | --- | --- | --- | --- | --- | --- |
| 4 | 0.37 | 0.0057 | 0.0175 | 0.0351 | 0.0000 | 9.10 |
| 5 | 0.69 | 0.0058 | 0.0183 | 0.0368 | 0.0000 | 8.70 |
| 6 | 0.72 | 0.0050 | 0.0163 | 0.0329 | 0.0000 | 9.73 |
| 7 | 0.78 | 0.0053 | 0.0174 | 0.0351 | 0.0001 | 9.14 |
| 8 | 0.86 | 0.0094 | 0.0306 | 0.0617 | 0.0001 | 5.19 |
| 9 | 0.94 | 0.0061 | 0.0200 | 0.0405 | 0.0000 | 7.94 |
| 10 | 0.95 | 0.0054 | 0.0178 | 0.0359 | 0.0000 | 8.93 |
| 11 | 1.00 | 0.0063 | 0.0205 | 0.0414 | 0.0000 | 7.75 |
| 12 | 1.06 | 0.0107 | 0.0348 | 0.0702 | 0.0001 | 4.57 |
| 13 | 1.07 | 0.0107 | 0.0356 | 0.0719 | 0.0001 | 4.47 |
| 14 | 1.12 | 0.0100 | 0.0325 | 0.0656 | 0.0001 | 4.88 |
| 15 | 1.19 | 0.0116 | 0.0384 | 0.0775 | 0.0001 | 4.14 |
| 16 | 1.22 | 0.0195 | 0.0647 | 0.1307 | 0.0001 | 2.46 |
| 17 | 1.24 | 0.0146 | 0.0479 | 0.0966 | 0.0001 | 3.32 |
| 18 | 1.31 | 0.0095 | 0.0311 | 0.0627 | 0.0001 | 5.10 |
| 19 | 1.52 | 0.0095 | 0.0313 | 0.0632 | 0.0010 | 4.93 |
| 20 | 1.56 | 0.0104 | 0.0336 | 0.0678 | 0.0011 | 4.59 |
| 21 | 1.68 | 0.0070 | 0.0226 | 0.0457 | 0.0008 | 6.78 |
| 22 | 1.72 | 0.0187 | 0.0600 | 0.1209 | 0.0004 | 2.63 |
| 23 | 1.72 | 0.0113 | 0.0362 | 0.0728 | 0.0010 | 4.28 |
| 24 | 1.75 | 0.0094 | 0.0302 | 0.0609 | 0.0011 | 5.09 |
| 25 | 1.78 | 0.0136 | 0.0425 | 0.0854 | 0.0007 | 3.68 |
| 26 | 1.83 | 0.0115 | 0.0372 | 0.0751 | 0.0007 | 4.19 |
| 27 | 1.84 | 0.0223 | 0.0713 | 0.1437 | 0.0011 | 2.20 |
| 28 | 1.87 | 0.0111 | 0.0364 | 0.0737 | 0.0008 | 4.27 |
| 29 | 1.88 | 0.0111 | 0.0360 | 0.0727 | 0.0008 | 4.31 |
| 30 | 1.92 | 0.0099 | 0.0317 | 0.0639 | 0.0011 | 4.85 |
| 31 | 1.93 | 0.0122 | 0.0398 | 0.0804 | 0.0013 | 3.87 |
| 32 | 1.95 | 0.0140 | 0.0457 | 0.0923 | 0.0015 | 3.38 |
| 33 | 1.97 | 0.0168 | 0.0536 | 0.1081 | 0.0011 | 2.91 |
| 34 | 2.05 | 0.0118 | 0.0408 | 0.0831 | 0.0010 | 3.81 |
| 35 | 2.12 | 0.0167 | 0.0588 | 0.1202 | 0.0008 | 2.67 |
| 36 | 2.15 | 0.0215 | 0.0684 | 0.1379 | 0.0009 | 2.29 |
| 37 | 2.23 | 0.0093 | 0.0307 | 0.0621 | 0.0018 | 4.91 |
| 38 | 2.26 | 0.0085 | 0.0278 | 0.0562 | 0.0014 | 5.45 |
| 39 | 2.30 | 0.0169 | 0.0546 | 0.1100 | 0.0011 | 2.86 |
| 40 | 2.33 | 0.0208 | 0.0660 | 0.1330 | 0.0010 | 2.37 |
| 41 | 2.41 | 0.0135 | 0.0436 | 0.0879 | 0.0010 | 3.57 |
| 42 | 2.43 | 0.0109 | 0.0352 | 0.0711 | 0.0010 | 4.39 |
| 43 | 2.48 | 0.0176 | 0.0573 | 0.1158 | 0.0011 | 2.72 |
| 44 | 2.52 | 0.0179 | 0.0570 | 0.1150 | 0.0014 | 2.73 |
| 45 | 2.56 | 0.0190 | 0.0610 | 0.1230 | 0.0065 | 2.36 |
| 46 | 2.59 | 0.0169 | 0.0547 | 0.1105 | 0.0037 | 2.73 |
| 47 | 2.64 | 0.0136 | 0.0431 | 0.0869 | 0.0025 | 3.49 |
| 48 | 2.69 | 0.0156 | 0.0490 | 0.0987 | 0.0016 | 3.15 |
| 49 | 2.87 | 0.0249 | 0.0803 | 0.1620 | 0.0020 | 1.93 |
| 50 | 2.88 | 0.0149 | 0.0503 | 0.1020 | 0.0008 | 3.12 |
| 51 | 2.90 | 0.0149 | 0.0498 | 0.1010 | 0.0020 | 3.08 |
| 52 | 2.92 | 0.0274 | 0.0877 | 0.1768 | 0.0033 | 1.75 |
| 53 | 3.00 | 0.0222 | 0.0710 | 0.1431 | 0.0046 | 2.11 |
| 54 | 3.01 | 0.0276 | 0.0922 | 0.1872 | 0.0036 | 1.66 |
| 55 | 3.05 | 0.0225 | 0.0717 | 0.1444 | 0.0016 | 2.17 |
| 56 | 3.06 | 0.0218 | 0.0716 | 0.1450 | 0.0019 | 2.17 |
| 57 | 3.20 | 0.0191 | 0.0646 | 0.1311 | 0.0022 | 2.38 |
| 58 | 3.27 | 0.0208 | 0.0694 | 0.1407 | 0.0021 | 2.23 |
| 59 | 3.30 | 0.0333 | 0.1066 | 0.2149 | 0.0019 | 1.47 |
| 60 | 3.32 | 0.0440 | 0.1381 | 0.2777 | 0.0024 | 1.13 |
| 61 | 3.34 | 0.0378 | 0.1339 | 0.2738 | 0.0017 | 1.17 |
| 62 | 3.36 | 0.0306 | 0.0999 | 0.2021 | 0.0016 | 1.57 |
| 63 | 3.38 | 0.0275 | 0.0895 | 0.1812 | 0.0024 | 1.73 |
| 64 | 3.41 | 0.0208 | 0.0679 | 0.1373 | 0.0015 | 2.30 |
| 65 | 3.44 | 0.0185 | 0.0615 | 0.1249 | 0.0019 | 2.51 |
| 66 | 3.50 | 0.0319 | 0.1036 | 0.2096 | 0.0043 | 1.48 |
| 67 | 3.53 | 0.0297 | 0.1012 | 0.2059 | 0.0011 | 1.56 |
| 68 | 3.60 | 0.0507 | 0.1848 | 0.3798 | 0.0077 | 0.827 |
| 69 | 3.66 | 0.0322 | 0.0983 | 0.1970 | 0.0008 | 1.61 |
| 70 | 3.69 | 0.0248 | 0.0767 | 0.1543 | 0.0025 | 2.01 |
| 71 | 3.79 | 0.0450 | 0.1430 | 0.2882 | 0.0043 | 1.08 |
| 72 | 3.82 | 0.0589 | 0.1859 | 0.3741 | 0.0091 | 0.816 |
| 73 | 3.91 | 0.0229 | 0.0731 | 0.1476 | 0.0045 | 2.05 |
| 74 | 3.92 | 0.0268 | 0.0839 | 0.1690 | 0.0034 | 1.82 |
| 75 | 3.98 | 0.0338 | 0.1082 | 0.2186 | 0.0036 | 1.42 |
| 76 | 4.00 | 0.0314 | 0.1046 | 0.2125 | 0.0037 | 1.47 |
| 77 | 4.07 | 0.0222 | 0.0716 | 0.1446 | 0.0089 | 1.98 |
| 78 | 4.08 | 0.0241 | 0.0764 | 0.1541 | 0.0109 | 1.82 |
| 79 | 4.14 | 0.0325 | 0.1015 | 0.2044 | 0.0104 | 1.42 |
| 80 | 4.14 | 0.0491 | 0.1514 | 0.3042 | 0.0127 | 0.970 |
| 81 | 4.20 | 0.0328 | 0.1008 | 0.2025 | 0.0059 | 1.49 |
| 82 | 4.21 | 0.0245 | 0.0755 | 0.1518 | 0.0025 | 2.04 |
| 83 | 4.31 | 0.0265 | 0.0794 | 0.1590 | 0.0047 | 1.89 |
| 84 | 4.32 | 0.0325 | 0.0985 | 0.1978 | 0.0016 | 1.59 |
| 85 | 4.33 | 0.0227 | 0.0697 | 0.1403 | 0.0041 | 2.16 |
| 86 | 4.37 | 0.0298 | 0.0916 | 0.1843 | 0.0099 | 1.57 |
| 87 | 4.45 | 0.0237 | 0.0720 | 0.1447 | 0.0085 | 1.98 |
| 88 | 4.48 | 0.0272 | 0.0815 | 0.1632 | 0.0011 | 1.93 |
| 89 | 4.62 | 0.0338 | 0.1048 | 0.2109 | 0.0069 | 1.42 |
| 90 | 4.63 | 0.0359 | 0.1112 | 0.2237 | 0.0061 | 1.36 |
| 91 | 4.64 | 0.0351 | 0.1072 | 0.2155 | 0.0089 | 1.37 |
| 92 | 4.65 | 0.0279 | 0.0855 | 0.1719 | 0.0136 | 1.61 |
| 93 | 4.87 | 0.0408 | 0.1237 | 0.2489 | 0.0134 | 1.16 |
| 94 | 4.87 | 0.0377 | 0.1151 | 0.2320 | 0.0067 | 1.31 |
| 95 | 4.91 | 0.0201 | 0.0655 | 0.1332 | 0.0158 | 1.96 |
| 96 | 4.93 | 0.0194 | 0.0611 | 0.1236 | 0.0200 | 1.96 |
| 97 | 5.05 | 0.0370 | 0.1100 | 0.2207 | 0.0239 | 1.19 |
| 98 | 5.07 | 0.0359 | 0.1087 | 0.2186 | 0.0067 | 1.38 |
| 99 | 5.12 | 0.0211 | 0.0631 | 0.1268 | 0.0319 | 1.68 |
| 100 | 5.15 | 0.0213 | 0.0628 | 0.1259 | 0.0458 | 1.47 |
| 101 | 5.25 | 0.0314 | 0.0983 | 0.1988 | 0.0177 | 1.37 |
| 102 | 5.26 | 0.0313 | 0.1009 | 0.2048 | 0.0113 | 1.42 |
| 103 | 5.34 | 0.0484 | 0.1551 | 0.3139 | 0.0120 | 0.953 |
| 104 | 5.35 | 0.0561 | 0.1849 | 0.3755 | 0.0104 | 0.815 |
| 105 | 5.40 | 0.0108 | 0.0334 | 0.0677 | 0.0102 | 3.65 |
| 106 | 5.43 | 0.0119 | 0.0370 | 0.0750 | 0.0063 | 3.67 |
| 107 | 5.75 | 0.0398 | 0.1225 | 0.2468 | 0.0918 | 0.743 |
| 108 | 5.80 | 0.0486 | 0.1456 | 0.2925 | 0.0000 | 1.09 |
| 109 | 6.08 | 0.0653 | 0.2076 | 0.4204 | 0.0011 | 0.763 |
| 110 | 6.12 | 0.0787 | 0.2551 | 0.5171 | 0.0030 | 0.617 |
| 111 | 6.22 | 0.0219 | 0.0719 | 0.1467 | 0.0092 | 1.96 |
| 112 | 6.24 | 0.0282 | 0.0922 | 0.1877 | 0.0104 | 1.55 |
| 113 | 6.29 | 0.0470 | 0.1426 | 0.2875 | 0.0031 | 1.09 |
| 114 | 6.31 | 0.0516 | 0.1593 | 0.3217 | 0.0045 | 0.972 |
| 115 | 6.62 | 0.0598 | 0.1816 | 0.3658 | 0.0146 | 0.811 |
| 116 | 6.64 | 0.0410 | 0.1250 | 0.2524 | 0.0080 | 1.20 |
| 117 | 6.69 | 0.0252 | 0.0854 | 0.1752 | 0.0110 | 1.65 |
| 118 | 6.72 | 0.0210 | 0.0757 | 0.1567 | 0.0175 | 1.71 |
| 119 | 6.76 | 0.0329 | 0.0997 | 0.2014 | 0.0075 | 1.48 |
| 120 | 6.78 | 0.0417 | 0.1298 | 0.2627 | 0.0098 | 1.14 |
| 121 | 6.92 | 0.0569 | 0.1631 | 0.3263 | 0.0480 | 0.754 |
| 122 | 6.92 | 0.0253 | 0.0883 | 0.1815 | 0.0159 | 1.53 |
| 123 | 6.93 | 0.0188 | 0.0704 | 0.1459 | 0.0033 | 2.16 |
| 124 | 6.96 | 0.0658 | 0.1826 | 0.3632 | 0.0135 | 0.811 |
| 125 | 7.30 | 0.0170 | 0.0599 | 0.1238 | 0.3675 | 0.372 |
| 126 | 7.31 | 0.0166 | 0.0594 | 0.1231 | 0.1493 | 0.763 |
| 127 | 7.50 | 0.1185 | 0.3328 | 0.6633 | 0.0095 | 0.465 |
| 128 | 7.57 | 0.1128 | 0.3140 | 0.6253 | 0.0066 | 0.496 |
| 129 | 9.44 | 0.1582 | 0.3757 | 0.7313 | 0.0622 | 0.363 |
| 130 | 9.44 | 0.1551 | 0.3684 | 0.7170 | 0.0618 | 0.370 |
| 131 | 9.66 | 0.1293 | 0.3032 | 0.5890 | 0.1319 | 0.366 |
| 132 | 9.72 | 0.1313 | 0.3068 | 0.5959 | 0.0408 | 0.458 |
| 133 | 10.84 | 0.0460 | 0.1296 | 0.2597 | 0.0000 | 1.23 |
| 134 | 10.85 | 0.0480 | 0.1345 | 0.2693 | 0.0334 | 0.948 |
| 135 | 11.00 | 0.0667 | 0.1735 | 0.3434 | 0.0123 | 0.857 |
| 136 | 11.03 | 0.0582 | 0.1550 | 0.3078 | 0.0206 | 0.907 |
| 137 | 11.32 | 0.0337 | 0.0872 | 0.1724 | 0.2389 | 0.488 |
| 138 | 11.33 | 0.0381 | 0.0974 | 0.1922 | 0.0577 | 1.03 |
| 139 | 11.71 | 0.0645 | 0.1481 | 0.2871 | 0.0373 | 0.858 |
| 140 | 11.75 | 0.0539 | 0.1252 | 0.2432 | 0.0484 | 0.916 |
| 141 | 12.00 | 0.0337 | 0.0850 | 0.1671 | 0.0355 | 1.32 |
| 142 | 12.12 | 0.0495 | 0.1199 | 0.2342 | 0.0000 | 1.33 |
| 143 | 12.17 | 0.0317 | 0.0725 | 0.1405 | 0.3963 | 0.339 |
| 144 | 12.17 | 0.0245 | 0.0569 | 0.1104 | 0.1576 | 0.742 |
| 145 | 12.21 | 0.0291 | 0.0770 | 0.1524 | 0.0948 | 0.926 |
| 146 | 12.28 | 0.0248 | 0.0686 | 0.1366 | 0.0740 | 1.12 |
| 147 | 12.42 | 0.0331 | 0.1034 | 0.2091 | 0.1863 | 0.549 |
| 148 | 12.42 | 0.0261 | 0.0757 | 0.1516 | 0.1625 | 0.668 |
| 149 | 12.51 | 0.0218 | 0.0625 | 0.1248 | 0.0483 | 1.44 |
| 150 | 12.52 | 0.0221 | 0.0630 | 0.1258 | 0.0384 | 1.57 |
| 151 | 12.60 | 0.0255 | 0.0732 | 0.1463 | 0.0012 | 2.14 |
| 152 | 12.61 | 0.0322 | 0.0963 | 0.1934 | 0.0020 | 1.62 |
| 153 | 12.87 | 0.0241 | 0.0586 | 0.1144 | 0.0354 | 1.69 |
| 154 | 12.95 | 0.0328 | 0.0766 | 0.1484 | 0.0283 | 1.52 |
| 155 | 13.16 | 0.0273 | 0.0639 | 0.1239 | 0.0016 | 2.43 |
| 156 | 13.16 | 0.0335 | 0.0803 | 0.1564 | 0.0012 | 1.95 |
| 157 | 13.32 | 0.0276 | 0.0668 | 0.1300 | 0.0839 | 1.06 |
| 158 | 13.35 | 0.0319 | 0.0801 | 0.1567 | 0.0540 | 1.19 |
| 159 | 13.37 | 0.0385 | 0.0970 | 0.1899 | 0.0524 | 1.07 |
| 160 | 13.42 | 0.0252 | 0.0649 | 0.1275 | 0.0471 | 1.42 |
| 161 | 14.51 | 0.0331 | 0.0756 | 0.1453 | 0.0348 | 1.44 |
| 162 | 14.57 | 0.0299 | 0.0677 | 0.1299 | 0.0186 | 1.85 |
| 163 | 14.65 | 0.0417 | 0.0890 | 0.1694 | 0.0286 | 1.35 |
| 164 | 14.66 | 0.0321 | 0.0706 | 0.1350 | 0.0189 | 1.78 |
| 165 | 14.71 | 0.0330 | 0.0736 | 0.1410 | 0.0174 | 1.75 |
| 166 | 14.75 | 0.0353 | 0.0805 | 0.1546 | 0.0138 | 1.69 |
| 167 | 14.79 | 0.0389 | 0.0878 | 0.1684 | 0.0420 | 1.23 |
| 168 | 14.86 | 0.0224 | 0.0490 | 0.0936 | 0.0368 | 1.85 |

Over the whole mesh at 300 K, with the branches numbered by frequency and the means weighted by heat capacity:

| Branch | Mean THz | Heat capacity (kJ/(m³ K)) | Mean speed (km/s) | Mean width (THz) | Particle conductivity (mW/(m K)) |
| --- | --- | --- | --- | --- | --- |
| 1 | 0.57 | 9.4 | 0.919 | 0.0146 | 54.6 |
| 2 | 0.66 | 9.4 | 0.805 | 0.0172 | 47.2 |
| 3 | 0.73 | 9.4 | 0.679 | 0.0204 | 22.7 |
| 4 | 0.78 | 9.5 | 0.685 | 0.0205 | 26.9 |
| 5 | 0.86 | 9.5 | 0.622 | 0.0244 | 15.7 |
| 6 | 0.91 | 9.5 | 0.540 | 0.0272 | 9.8 |
| 7 | 0.97 | 9.5 | 0.530 | 0.0306 | 9.5 |
| 8 | 1.02 | 9.5 | 0.636 | 0.0284 | 16.6 |
| 9 | 1.08 | 9.5 | 0.538 | 0.0300 | 8.9 |
| 10 | 1.14 | 9.5 | 0.604 | 0.0284 | 11.6 |
| 11 | 1.18 | 9.5 | 0.551 | 0.0292 | 7.2 |
| 12 | 1.22 | 9.5 | 0.500 | 0.0321 | 5.8 |
| 13 | 1.27 | 9.5 | 0.373 | 0.0330 | 2.7 |
| 14 | 1.31 | 9.5 | 0.487 | 0.0335 | 4.8 |
| 15 | 1.35 | 9.5 | 0.511 | 0.0366 | 4.6 |
| 16 | 1.39 | 9.5 | 0.453 | 0.0373 | 3.7 |
| 17 | 1.45 | 9.5 | 0.475 | 0.0369 | 4.2 |
| 18 | 1.50 | 9.5 | 0.449 | 0.0384 | 3.5 |
| 19 | 1.57 | 9.5 | 0.369 | 0.0371 | 2.4 |
| 20 | 1.62 | 9.5 | 0.346 | 0.0358 | 2.2 |
| 21 | 1.67 | 9.5 | 0.293 | 0.0384 | 1.6 |
| 22 | 1.71 | 9.5 | 0.335 | 0.0403 | 1.9 |
| 23 | 1.75 | 9.5 | 0.287 | 0.0412 | 1.3 |
| 24 | 1.79 | 9.5 | 0.286 | 0.0392 | 1.9 |
| 25 | 1.83 | 9.5 | 0.301 | 0.0427 | 1.5 |
| 26 | 1.87 | 9.5 | 0.304 | 0.0442 | 1.4 |
| 27 | 1.90 | 9.5 | 0.280 | 0.0446 | 1.2 |
| 28 | 1.93 | 9.5 | 0.300 | 0.0441 | 1.4 |
| 29 | 1.97 | 9.4 | 0.287 | 0.0426 | 1.3 |
| 30 | 1.99 | 9.4 | 0.290 | 0.0428 | 1.3 |
| 31 | 2.02 | 9.4 | 0.302 | 0.0441 | 1.4 |
| 32 | 2.06 | 9.4 | 0.274 | 0.0470 | 1.3 |
| 33 | 2.09 | 9.4 | 0.336 | 0.0466 | 1.7 |
| 34 | 2.13 | 9.4 | 0.321 | 0.0476 | 1.6 |
| 35 | 2.18 | 9.4 | 0.347 | 0.0514 | 1.7 |
| 36 | 2.22 | 9.4 | 0.343 | 0.0508 | 1.6 |
| 37 | 2.26 | 9.4 | 0.388 | 0.0507 | 1.9 |
| 38 | 2.29 | 9.4 | 0.321 | 0.0496 | 1.2 |
| 39 | 2.35 | 9.4 | 0.297 | 0.0508 | 1.1 |
| 40 | 2.39 | 9.4 | 0.276 | 0.0488 | 1.0 |
| 41 | 2.46 | 9.4 | 0.251 | 0.0648 | 0.7 |
| 42 | 2.48 | 9.4 | 0.219 | 0.0718 | 0.5 |
| 43 | 2.53 | 9.4 | 0.259 | 0.0909 | 0.6 |
| 44 | 2.56 | 9.4 | 0.206 | 0.0831 | 0.3 |
| 45 | 2.61 | 9.4 | 0.208 | 0.0781 | 0.3 |
| 46 | 2.65 | 9.4 | 0.247 | 0.0733 | 0.6 |
| 47 | 2.71 | 9.4 | 0.358 | 0.0690 | 1.1 |
| 48 | 2.75 | 9.4 | 0.329 | 0.0724 | 0.9 |
| 49 | 2.83 | 9.4 | 0.391 | 0.0801 | 1.4 |
| 50 | 2.87 | 9.4 | 0.414 | 0.0849 | 1.1 |
| 51 | 2.93 | 9.4 | 0.249 | 0.0835 | 0.7 |
| 52 | 2.96 | 9.4 | 0.213 | 0.0759 | 0.4 |
| 53 | 2.99 | 9.3 | 0.272 | 0.0915 | 0.6 |
| 54 | 3.02 | 9.3 | 0.269 | 0.0955 | 0.5 |
| 55 | 3.08 | 9.3 | 0.295 | 0.0884 | 0.7 |
| 56 | 3.11 | 9.3 | 0.284 | 0.0918 | 0.7 |
| 57 | 3.17 | 9.3 | 0.273 | 0.0793 | 0.6 |
| 58 | 3.20 | 9.3 | 0.334 | 0.0817 | 0.8 |
| 59 | 3.24 | 9.3 | 0.266 | 0.0934 | 0.5 |
| 60 | 3.27 | 9.3 | 0.257 | 0.0895 | 0.5 |
| 61 | 3.30 | 9.3 | 0.238 | 0.0944 | 0.4 |
| 62 | 3.33 | 9.3 | 0.266 | 0.0967 | 0.5 |
| 63 | 3.39 | 9.3 | 0.288 | 0.0954 | 0.7 |
| 64 | 3.43 | 9.3 | 0.408 | 0.0971 | 1.1 |
| 65 | 3.48 | 9.3 | 0.317 | 0.0831 | 0.7 |
| 66 | 3.51 | 9.3 | 0.295 | 0.0907 | 0.7 |
| 67 | 3.57 | 9.3 | 0.307 | 0.0936 | 0.6 |
| 68 | 3.60 | 9.3 | 0.254 | 0.0955 | 0.5 |
| 69 | 3.69 | 9.3 | 0.346 | 0.0812 | 1.1 |
| 70 | 3.72 | 9.3 | 0.348 | 0.0834 | 1.1 |
| 71 | 3.77 | 9.2 | 0.281 | 0.0874 | 0.7 |
| 72 | 3.80 | 9.2 | 0.300 | 0.0905 | 0.7 |
| 73 | 3.84 | 9.2 | 0.259 | 0.0937 | 0.5 |
| 74 | 3.86 | 9.2 | 0.228 | 0.1151 | 0.3 |
| 75 | 3.92 | 9.2 | 0.262 | 0.0935 | 0.5 |
| 76 | 3.94 | 9.2 | 0.220 | 0.0883 | 0.3 |
| 77 | 4.03 | 9.2 | 0.299 | 0.1033 | 0.7 |
| 78 | 4.06 | 9.2 | 0.292 | 0.0913 | 0.6 |
| 79 | 4.09 | 9.2 | 0.255 | 0.1357 | 0.3 |
| 80 | 4.13 | 9.2 | 0.163 | 0.1527 | 0.1 |
| 81 | 4.16 | 9.2 | 0.186 | 0.1485 | 0.2 |
| 82 | 4.19 | 9.2 | 0.175 | 0.1372 | 0.2 |
| 83 | 4.25 | 9.2 | 0.255 | 0.0993 | 0.4 |
| 84 | 4.28 | 9.2 | 0.216 | 0.1010 | 0.3 |
| 85 | 4.35 | 9.2 | 0.149 | 0.0906 | 0.1 |
| 86 | 4.36 | 9.1 | 0.144 | 0.0949 | 0.1 |
| 87 | 4.40 | 9.1 | 0.184 | 0.1029 | 0.2 |
| 88 | 4.43 | 9.1 | 0.175 | 0.1025 | 0.2 |
| 89 | 4.54 | 9.1 | 0.315 | 0.1154 | 1.2 |
| 90 | 4.57 | 9.1 | 0.331 | 0.1184 | 2.0 |
| 91 | 4.63 | 9.1 | 0.200 | 0.1208 | 0.3 |
| 92 | 4.66 | 9.1 | 0.184 | 0.1251 | 0.2 |
| 93 | 4.76 | 9.1 | 0.281 | 0.1093 | 1.3 |
| 94 | 4.79 | 9.1 | 0.312 | 0.1155 | 1.2 |
| 95 | 4.88 | 9.1 | 0.237 | 0.1050 | 0.5 |
| 96 | 4.91 | 9.1 | 0.249 | 0.1044 | 0.6 |
| 97 | 4.99 | 9.0 | 0.244 | 0.1106 | 0.6 |
| 98 | 5.01 | 9.0 | 0.224 | 0.1112 | 0.5 |
| 99 | 5.10 | 9.0 | 0.145 | 0.1029 | 0.1 |
| 100 | 5.12 | 9.0 | 0.167 | 0.1081 | 0.2 |
| 101 | 5.18 | 9.0 | 0.206 | 0.0995 | 0.5 |
| 102 | 5.20 | 9.0 | 0.200 | 0.1059 | 0.4 |
| 103 | 5.28 | 9.0 | 0.260 | 0.1103 | 0.7 |
| 104 | 5.30 | 9.0 | 0.259 | 0.1181 | 0.6 |
| 105 | 5.35 | 9.0 | 0.223 | 0.1080 | 0.3 |
| 106 | 5.39 | 9.0 | 0.211 | 0.1143 | 0.2 |
| 107 | 5.75 | 8.9 | 0.078 | 0.2041 | 0.0 |
| 108 | 5.78 | 8.9 | 0.098 | 0.1760 | 0.0 |
| 109 | 6.14 | 8.8 | 0.513 | 0.2153 | 0.8 |
| 110 | 6.16 | 8.8 | 0.483 | 0.2080 | 0.8 |
| 111 | 6.32 | 8.8 | 0.362 | 0.1434 | 0.8 |
| 112 | 6.35 | 8.7 | 0.268 | 0.1280 | 0.5 |
| 113 | 6.42 | 8.7 | 0.259 | 0.1451 | 0.3 |
| 114 | 6.45 | 8.7 | 0.419 | 0.1492 | 0.8 |
| 115 | 6.58 | 8.7 | 0.365 | 0.1501 | 0.5 |
| 116 | 6.61 | 8.7 | 0.329 | 0.1447 | 0.4 |
| 117 | 6.71 | 8.7 | 0.228 | 0.1213 | 0.3 |
| 118 | 6.73 | 8.7 | 0.186 | 0.1182 | 0.2 |
| 119 | 6.79 | 8.6 | 0.119 | 0.1892 | 0.0 |
| 120 | 6.82 | 8.6 | 0.120 | 0.1900 | 0.0 |
| 121 | 6.88 | 8.6 | 0.166 | 0.1284 | 0.1 |
| 122 | 6.89 | 8.6 | 0.182 | 0.1369 | 0.1 |
| 123 | 6.96 | 8.6 | 0.322 | 0.1911 | 0.3 |
| 124 | 7.00 | 8.6 | 0.539 | 0.2125 | 1.0 |
| 125 | 7.27 | 8.5 | 0.101 | 0.2918 | 0.0 |
| 126 | 7.29 | 8.5 | 0.041 | 0.3298 | 0.0 |
| 127 | 7.37 | 8.5 | 0.461 | 0.2699 | 0.7 |
| 128 | 7.48 | 8.5 | 0.728 | 0.3012 | 1.3 |
| 129 | 9.46 | 7.9 | 0.144 | 0.4207 | 0.0 |
| 130 | 9.50 | 7.9 | 0.197 | 0.4038 | 0.1 |
| 131 | 9.65 | 7.8 | 0.192 | 0.4541 | 0.0 |
| 132 | 9.75 | 7.8 | 0.215 | 0.4635 | 0.1 |
| 133 | 10.97 | 7.4 | 0.295 | 0.1664 | 0.3 |
| 134 | 10.98 | 7.4 | 0.301 | 0.1711 | 0.3 |
| 135 | 11.18 | 7.3 | 0.305 | 0.2725 | 0.4 |
| 136 | 11.21 | 7.3 | 0.302 | 0.2898 | 0.5 |
| 137 | 11.39 | 7.3 | 0.280 | 0.1924 | 0.4 |
| 138 | 11.43 | 7.3 | 0.338 | 0.1714 | 0.5 |
| 139 | 11.67 | 7.2 | 0.298 | 0.1725 | 0.2 |
| 140 | 11.71 | 7.2 | 0.410 | 0.1696 | 0.5 |
| 141 | 11.86 | 7.1 | 0.445 | 0.1481 | 0.6 |
| 142 | 11.92 | 7.1 | 0.515 | 0.1453 | 0.8 |
| 143 | 12.18 | 7.0 | 0.057 | 0.3393 | 0.0 |
| 144 | 12.20 | 7.0 | 0.075 | 0.2783 | 0.0 |
| 145 | 12.27 | 7.0 | 0.122 | 0.1933 | 0.1 |
| 146 | 12.34 | 7.0 | 0.135 | 0.1659 | 0.1 |
| 147 | 12.43 | 6.9 | 0.143 | 0.1510 | 0.1 |
| 148 | 12.47 | 6.9 | 0.177 | 0.1584 | 0.1 |
| 149 | 12.52 | 6.9 | 0.132 | 0.1686 | 0.0 |
| 150 | 12.56 | 6.9 | 0.132 | 0.1456 | 0.1 |
| 151 | 12.79 | 6.8 | 0.382 | 0.1000 | 0.8 |
| 152 | 12.83 | 6.8 | 0.408 | 0.0985 | 1.1 |
| 153 | 12.98 | 6.7 | 0.363 | 0.1094 | 0.5 |
| 154 | 13.05 | 6.7 | 0.469 | 0.1104 | 1.0 |
| 155 | 13.20 | 6.7 | 0.169 | 0.1781 | 0.1 |
| 156 | 13.27 | 6.6 | 0.283 | 0.1536 | 0.3 |
| 157 | 13.34 | 6.6 | 0.183 | 0.1438 | 0.1 |
| 158 | 13.41 | 6.6 | 0.204 | 0.1352 | 0.1 |
| 159 | 13.51 | 6.5 | 0.265 | 0.1460 | 0.3 |
| 160 | 13.54 | 6.5 | 0.249 | 0.1410 | 0.2 |
| 161 | 14.39 | 6.2 | 0.272 | 0.1273 | 0.3 |
| 162 | 14.44 | 6.2 | 0.249 | 0.1457 | 0.3 |
| 163 | 14.57 | 6.2 | 0.221 | 0.1812 | 0.2 |
| 164 | 14.65 | 6.1 | 0.253 | 0.1453 | 0.2 |
| 165 | 14.89 | 6.1 | 0.433 | 0.1171 | 0.8 |
| 166 | 14.92 | 6.0 | 0.412 | 0.1289 | 0.7 |
| 167 | 15.04 | 6.0 | 0.575 | 0.1080 | 1.2 |
| 168 | 15.10 | 6.0 | 0.515 | 0.0948 | 1.1 |

The heat capacity comes to 1.45 MJ/(m³ K), and the last column to 0.356 W/(m K). The mean mode moves at 0.31 km/s and has a width of 0.11 THz, against a mean spacing between branches of 15.30/168 = 0.091 THz. Weighted by the particle conductivity, the median speed is 1.01 km/s, the median lifetime 8.3 ps and the median mean free path 8.6 nm.

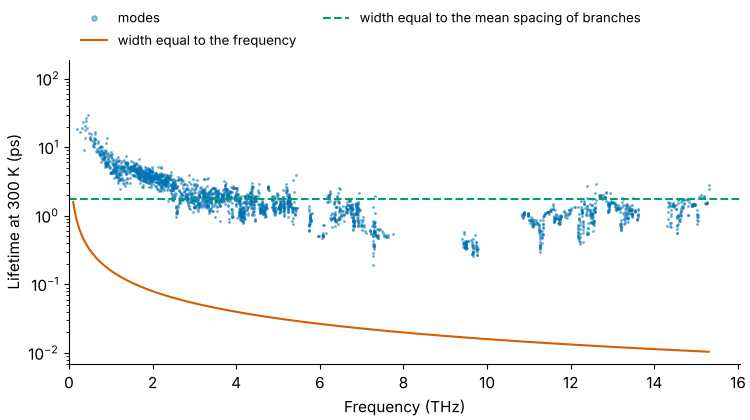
The lifetimes at 300 K of 2,500 modes of F2, picked at random from the mesh's distinct wave vectors. Modes below the dashed line overlap their neighbours, as do some above it where branches crowd. Below the solid line a mode would hardly oscillate, and none of those drawn lies there.

### The conductivity

Conductivities are in W/(m K). x, y and z are the Cartesian axes in which the conventional cell's unit vectors are a = (1.000, −0.005, −0.002), b = (0.031, 0.999, −0.006), c = (0.031, 0.096, 0.995).

| T (K) | xx | yy | zz | yz | xz | xy | Mean as particles | Mean between branches | Mean in total | Width ÷ frequency, capped at 100%, mean by heat capacity |
| --- | --- | --- | --- | --- | --- | --- | --- | --- | --- | --- |
| 50 | 4.278 | 0.757 | 1.528 | 0.141 | −0.070 | −0.029 | 2.147 | 0.041 | 2.188 | 0.3% |
| 100 | 2.170 | 0.379 | 0.817 | 0.075 | −0.050 | −0.016 | 1.030 | 0.092 | 1.122 | 0.7% |
| 150 | 1.558 | 0.277 | 0.611 | 0.054 | −0.041 | −0.011 | 0.691 | 0.124 | 0.815 | 1.1% |
| 200 | 1.263 | 0.233 | 0.515 | 0.043 | −0.036 | −0.008 | 0.524 | 0.146 | 0.670 | 1.5% |
| 300 | 0.969 | 0.193 | 0.425 | 0.033 | −0.029 | −0.004 | 0.356 | 0.173 | 0.529 | 2.1% |
| 400 | 0.821 | 0.177 | 0.384 | 0.027 | −0.025 | −0.002 | 0.270 | 0.190 | 0.461 | 2.8% |
| 500 | 0.731 | 0.171 | 0.360 | 0.023 | −0.022 | 0.001 | 0.218 | 0.203 | 0.420 | 3.5% |
| 600 | 0.670 | 0.168 | 0.346 | 0.020 | −0.019 | 0.002 | 0.183 | 0.212 | 0.395 | 4.2% |
| 750 | 0.610 | 0.168 | 0.333 | 0.018 | −0.015 | 0.004 | 0.147 | 0.223 | 0.370 | 5.2% |
| 900 | 0.569 | 0.171 | 0.326 | 0.015 | −0.012 | 0.006 | 0.123 | 0.233 | 0.355 | 6.2% |

At 300 K the principal values are 0.189, 0.428 and 0.971, and the terms between branches give 33% of the mean. From 300 to 600 K the mean goes as T to the power −0.42, where particles with a classical heat capacity would give −1. The value at 50 K hangs on few modes, and is the least sure.

With the heat capacity C, the mean conductivity gives the diffusivity κ/C, which sets how fast a change of temperature spreads, and the effusivity √(κC), which sets how much heat a surface takes up.

| T (K) | κ (W/(m K)) | C (MJ/(m³ K)) | Diffusivity (mm²/s) | Effusivity (W √s/(m² K)) |
| --- | --- | --- | --- | --- |
| 100 | 1.12 | 0.967 | 1.16 | 1040 |
| 300 | 0.529 | 1.45 | 0.364 | 880 |
| 600 | 0.395 | 1.56 | 0.253 | 780 |

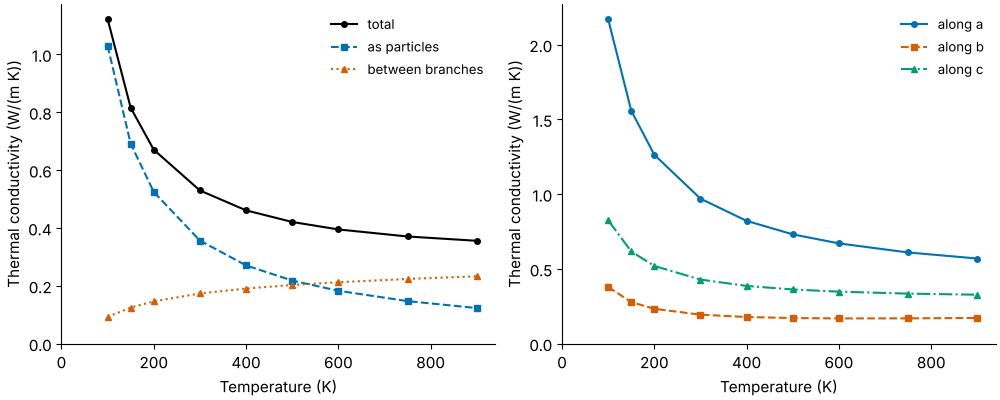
The lattice's thermal conductivity of F2, from the first run (on a mesh, with Lorentzian lines), as the mean over directions with its two parts (left), and in total along the conventional cell's axes (right).

### Which phonons carry it

| Frequency (THz) | Particle conductivity at 300 K (mW/(m K)) |
| --- | --- |
| 0.00 to 0.77 | 154.3 |
| 0.77 to 1.53 | 104.7 |
| 1.53 to 2.30 | 32.2 |
| 2.30 to 3.06 | 12.8 |
| 3.06 to 3.83 | 12.4 |
| 3.83 to 4.59 | 8.5 |
| 4.59 to 5.36 | 7.1 |
| 5.36 to 6.12 | 1.4 |
| 6.12 to 6.89 | 4.9 |
| 6.89 to 7.65 | 3.3 |
| 7.65 to 8.42 | 0.2 |
| 8.42 to 9.18 | 0.0 |
| 9.18 to 9.95 | 0.2 |
| 9.95 to 10.71 | 0.0 |
| 10.71 to 11.48 | 2.0 |
| 11.48 to 12.24 | 2.4 |
| 12.24 to 13.01 | 3.0 |
| 13.01 to 13.77 | 1.8 |
| 13.77 to 14.54 | 0.6 |
| 14.54 to 15.31 | 4.2 |

| Mean free path up to (nm) | Share of the particle conductivity |
| --- | --- |
| 0.24 | 0.7% |
| 0.48 | 3.3% |
| 0.96 | 11.7% |
| 1.9 | 23.2% |
| 3.9 | 35.6% |
| 7.7 | 47.4% |
| 15 | 68.4% |
| 31 | 87.7% |

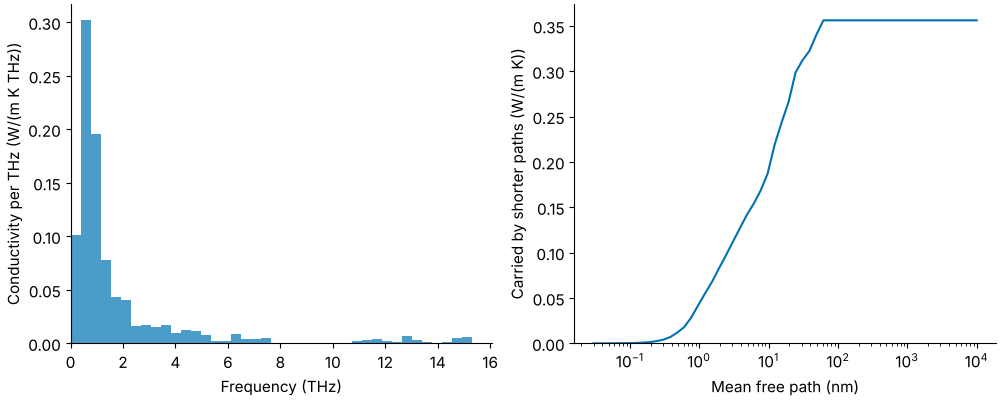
Which phonons of F2 carry the particle part of the conductivity at 300 K, by frequency (left) and accumulated over mean free path (right). Half of it comes from under 0.9 THz, and half from paths shorter than 8.6 nm.

Walls a distance L apart add a rate of about v/L to each mode. This is the mean conductivity with them, taking the terms between branches as unchanged, beside that of an isotopically pure crystal.

| T (K) | Large crystal | L = 10 nm | L = 30 nm | L = 100 nm | L = 1,000 nm | No isotopes |
| --- | --- | --- | --- | --- | --- | --- |
| 100 | 1.12 | 0.428 | 0.629 | 0.850 | 1.08 | 1.15 |
| 300 | 0.529 | 0.375 | 0.441 | 0.491 | 0.525 | 0.539 |
| 600 | 0.395 | 0.339 | 0.367 | 0.384 | 0.393 | 0.398 |

### Convergence

At 300 K, as means over directions in W/(m K):

| Run | Wave vectors | Range of the constants (Å) | As particles | Between branches | Total |
| --- | --- | --- | --- | --- | --- |
| Main | 72 | 6.69 | 0.356 | 0.173 | 0.529 |
| Coarser mesh | 24 | 6.69 | 0.251 | 0.186 | 0.437 |
| Coarser mesh and shorter range | 24 | 5.49 | 0.289 | 0.184 | 0.472 |

The bar below also uses the test against r²SCAN+rVV10 that was made for the thermal expansion, in which the potential's harmonic forces were 1.01 times DFT's, and its anharmonic ones 1.01 times.

The runs' differences give an error bar on the mean at 300 K. Where the finer mesh gives more, what a mesh misses is taken to go as its spacing. The particle part goes as the harmonic constants to the power 3.5, over the square of the cubic ones, and the coherence roughly as the root of the harmonic ones. Scaling each set to match DFT's forces gives the last two rows.

| Source | Arithmetic | Change (W/(m K)) |
| --- | --- | --- |
| Mesh, carried on to an endless one | (0.529 − 0.437)/(∛(72/24) − 1) | 0.208 |
| Range of the constants | 0.472 − 0.437 | 0.035 |
| The potential against DFT, in the particle part | 0.356 × (1.01²/1.01^3.5 − 1) | −0.005 |
| The potential against DFT, in the coherence | 0.173 × (1/√1.01 − 1) | −0.001 |

The root of the sum of their squares is 0.211 W/(m K).

A finite mesh misses the longest sound waves, and relaxation times treat collisions that keep the crystal momentum as if they resisted the flow. Both tend to make the value too low, and leaving out four-phonon scattering and defects makes it too high.

## The polymorph's values

At 300 K the mean is 0.53 ± 0.21 W/(m K). That bar is the mean's alone, and covers the mesh and the range of the third-order constants, and the potential's difference from DFT. It doesn't cover the harmonic supercell's size, four-phonon scattering, the shift of frequencies with temperature or defects, which may matter more.

At 300 K F2 conducts 0.970, 0.193 and 0.428 W/(m K) along its conventional axes a, b and c. Half of its particle part comes from mean free paths under 8.6 nm, and grains of 30 nm would bring the mean down to 0.441 W/(m K).

The formula for the coherence counts beating within one layer, chain or molecular unit as flow, even where no force joins that unit to the next. So it can overstate the conductivity across weak bonds, and with it the mean, which the bar doesn't cover. In F2 a coarser mesh changes the value at 300 K by −17%, so it isn't converged to better than that. For Pb in F2 55% of the rms force isn't harmonic at 600 K, so that element's motion is rough from there. No separate long-range electric term is added to the phonons, so the splitting of longitudinal from transverse optical modes is missing at Γ and rough near it. The values are for a perfect crystal, and assume that the phase survives at each temperature.


